# The vibrations of MoXeO3

The nominal charges in MoXeO3 are Mo +4, Xe +2 and O -2. These are the harmonic vibrations of its low states, in a learned interatomic potential.

## S1, at 0.0 meV/atom

Harmonic phonons, in a supercell of 90 atoms: the mean frequency is 10.08 THz and the highest 30.98 THz.
At the few wave vectors tested for instability, no mode lies below 0.3i THz.
The zero-point energy is 62.5 meV/atom. The vibrational free energy is 11.4 meV/atom at 300 K and -257.8 at 900 K, with entropies of 3.53 and 6.45 k per atom.

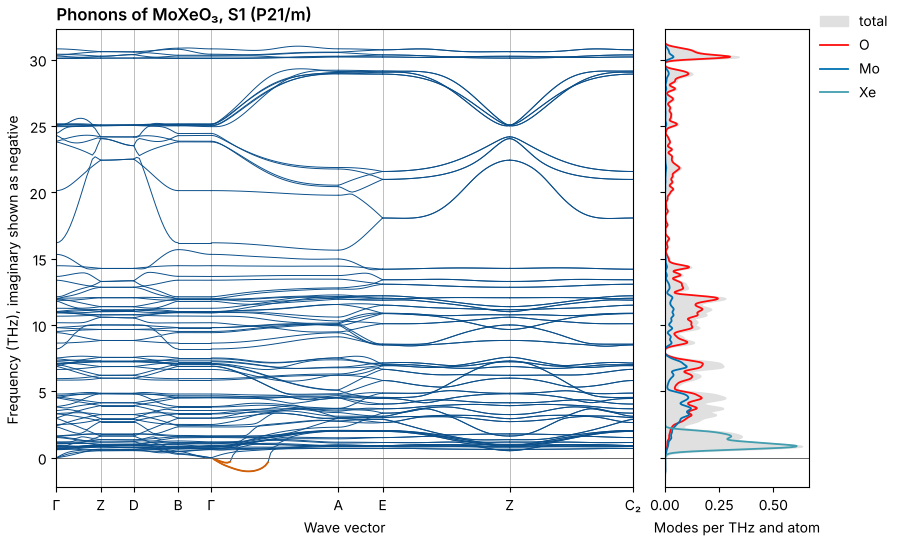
The phonon dispersion of S1, the lowest state, and its density of states by element, from finite displacements in a supercell of 480 atoms in the learned potential, with no splitting of longitudinal and transverse optical modes at Γ. A branch dips to 1.02i THz, but only where it is interpolated: at the wave vectors that the supercell holds, none is imaginary. The top tenth of the frequency range, which ends near 31.0 THz, is 87% O by kinetic energy, and the lowest 15% of the modes are 94% Xe.

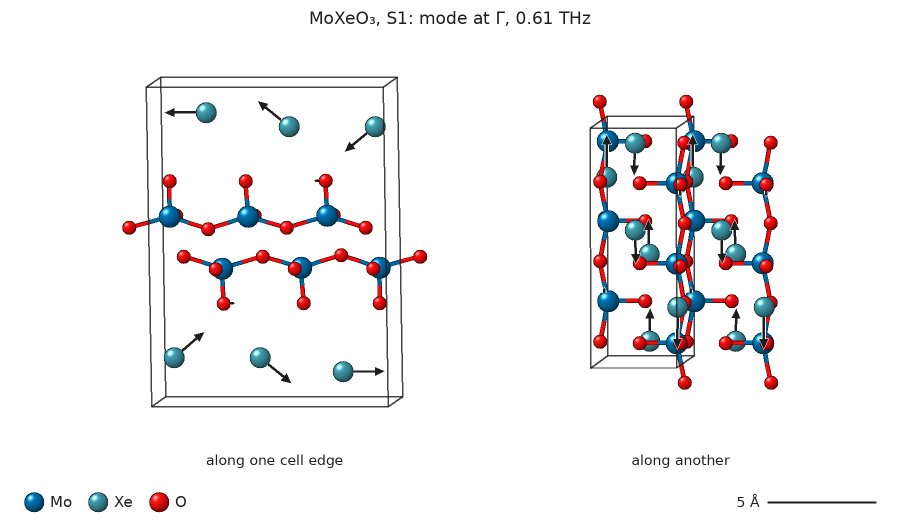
The lowest optical mode at Γ, in S1: 0.61 THz (20 cm⁻¹). By kinetic energy it is 100% Xe. The arrows give the atoms' displacements, much enlarged and seen along two edges of the cell. Those under 15% of the largest are left out.

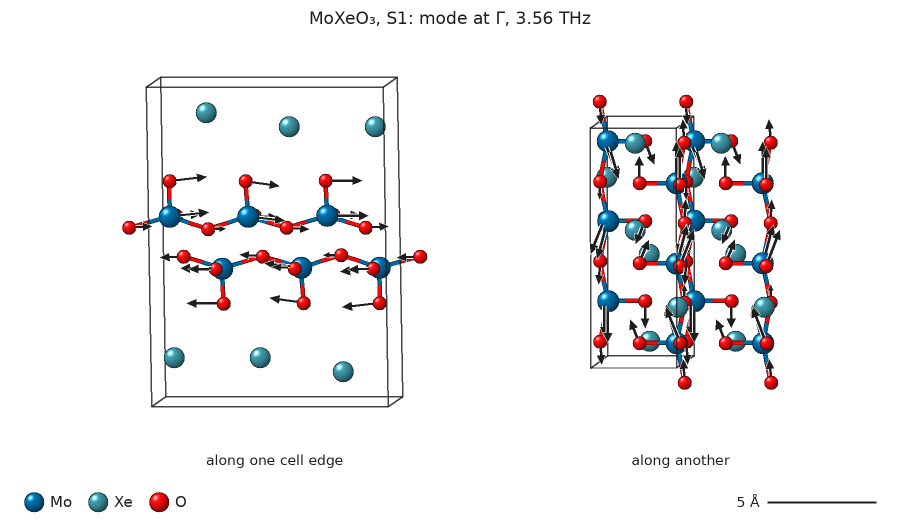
The mode at Γ in which Mo carries most of the motion, in S1: 3.56 THz (119 cm⁻¹). By kinetic energy it is 76% Mo and 24% O. The arrows give the atoms' displacements, much enlarged and seen along two edges of the cell. Those under 15% of the largest are left out.

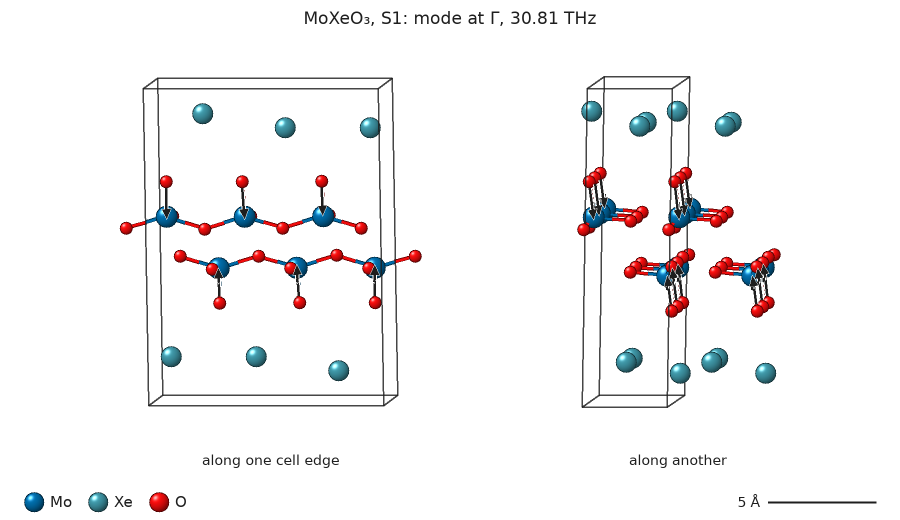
The highest mode at Γ, in S1: 30.81 THz (1028 cm⁻¹). By kinetic energy it is 85% O and 15% Mo. The arrows give the atoms' displacements, much enlarged and seen along two edges of the cell. Those under 15% of the largest are left out.

## S2, at +0.7 meV/atom

Harmonic phonons, in a supercell of 80 atoms: the mean frequency is 10.04 THz and the highest 30.98 THz.
At Γ, in THz: 0.00 0.00 0.00 0.48 0.51 0.52 0.68 0.69 0.88 0.91 1.03 1.20 1.21 1.36 1.39 2.47 3.22 3.23 3.57 3.91 3.92 4.09 4.10 4.71 5.85 5.97 6.63 7.07 7.29 7.29 7.58 7.58 8.29 8.70 9.65 9.65 10.18 10.62 10.92 11.14 11.14 11.24 12.03 12.03 12.98 12.98 14.51 15.29 16.39 20.27 24.28 24.28 24.93 25.05 25.07 25.15 30.12 30.12 30.43 30.81
This small supercell only interpolates most wave vectors, so imaginary modes in it are weak evidence of instability. They came out at q = (0.333, 0, 0), 1.18i THz; q = (0.333, 0, -0.333), 1.18i THz; q = (0.333, 0, 0.333), 1.18i THz.
On the mesh, 0.7% of the modes came out below 0.3i THz. Imaginary modes count as real in what follows.
The zero-point energy is 62.4 meV/atom. The vibrational free energy is 9.2 meV/atom at 300 K and -264.5 at 900 K, with entropies of 3.62 and 6.54 k per atom.

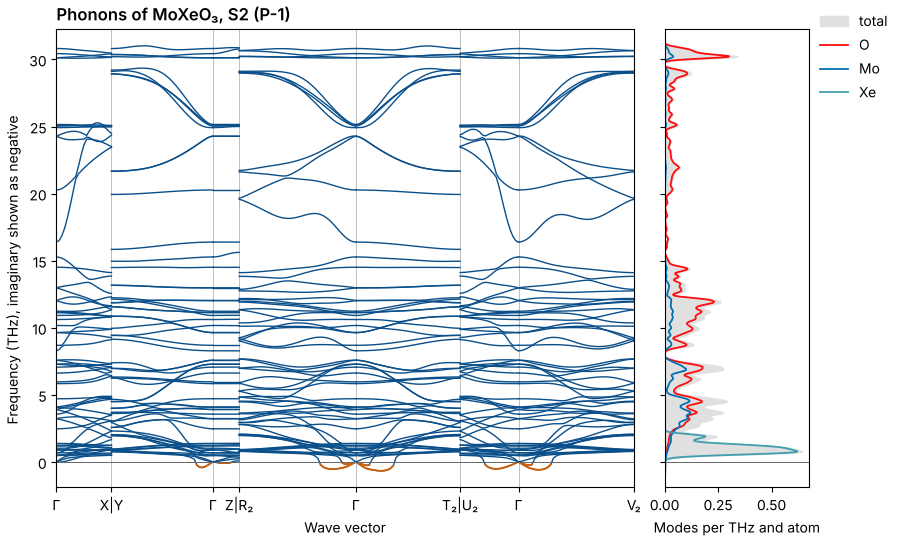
The phonon dispersion of S2, at +0.7 meV/atom, and its density of states by element, from finite displacements in a supercell of 640 atoms in the learned potential, with no splitting of longitudinal and transverse optical modes at Γ. A branch dips to 0.66i THz, but only where it is interpolated: at the wave vectors that the supercell holds, none is imaginary. The search's smaller supercell had given 1.18i THz at q = (0.333, 0, 0), which this one doesn't bear out. The top tenth of the frequency range, which ends near 31.0 THz, is 87% O by kinetic energy, and the lowest 15% of the modes are 95% Xe.

## S3, at +0.7 meV/atom

Harmonic phonons, in a supercell of 80 atoms: the mean frequency is 10.04 THz and the highest 30.99 THz.
At Γ, in THz: 0.00 0.00 0.00 0.47 0.51 0.51 0.69 0.73 0.88 0.92 1.02 1.18 1.21 1.38 1.42 2.47 3.22 3.23 3.57 3.91 3.91 4.09 4.10 4.72 5.84 5.97 6.63 7.07 7.29 7.29 7.58 7.58 8.28 8.70 9.65 9.65 10.18 10.62 10.92 11.14 11.14 11.24 12.03 12.04 12.98 12.98 14.51 15.28 16.39 20.27 24.28 24.28 24.93 25.05 25.06 25.16 30.13 30.13 30.44 30.82
This small supercell only interpolates most wave vectors, so imaginary modes in it are weak evidence of instability. They came out at q = (0.333, 0, 0.333), 1.24i THz; q = (0.333, 0, 0), 1.24i THz; q = (0.333, 0, -0.333), 1.24i THz.
On the mesh, 0.6% of the modes came out below 0.3i THz. Imaginary modes count as real in what follows.
The zero-point energy is 62.4 meV/atom. The vibrational free energy is 9.2 meV/atom at 300 K and -264.4 at 900 K, with entropies of 3.62 and 6.54 k per atom.

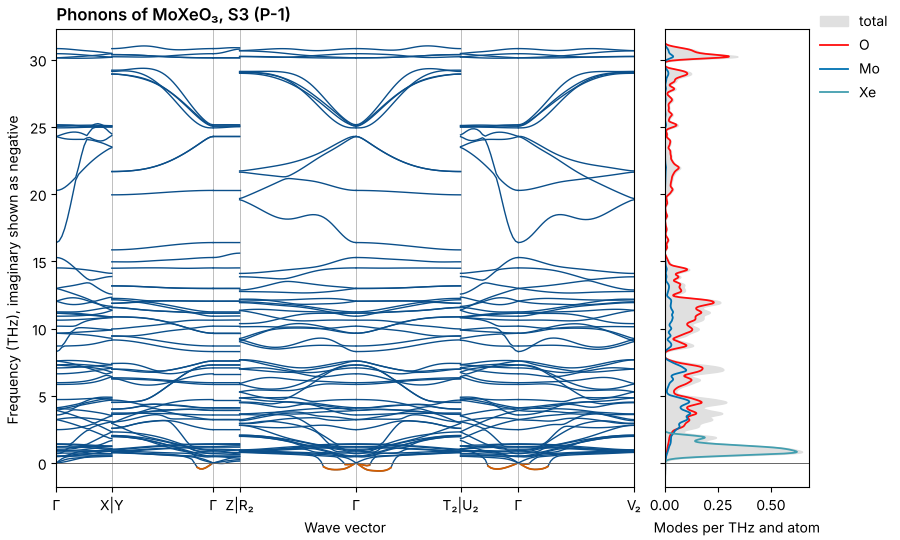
The phonon dispersion of S3, at +0.7 meV/atom, and its density of states by element, from finite displacements in a supercell of 640 atoms in the learned potential, with no splitting of longitudinal and transverse optical modes at Γ. A branch dips to 0.60i THz, but only where it is interpolated: at the wave vectors that the supercell holds, none is imaginary. The search's smaller supercell had given 1.24i THz at q = (0.333, 0, 0.333), which this one doesn't bear out. The top tenth of the frequency range, which ends near 31.0 THz, is 87% O by kinetic energy, and the lowest 15% of the modes are 95% Xe.
